# Polymorphs under pressure: Co3Mo5F26, polymorph F1

DFT here is VASP in r²SCAN+rVV10.

The nominal charges in Co3Mo5F26 are Co +2, Mo +4 and F -1.

## The polymorphs of Co3Mo5F26 under pressure

Pressure favours the denser polymorph, since its free energy rises at a rate equal to its volume. All are counted from F1, which has the lowest free energy at 300 K among those calculated in DFT, though it need not have the lowest static energy. To first order, one that lies ΔF above it and differs in volume by ΔV overtakes it at P = −ΔF/ΔV, where one GPa times one Å³ is 6.2415 meV. The static energy ΔE gives a second estimate, without vibrations or the orderings' entropy.

No new runs are needed for this. A static energy is that of the polymorph's lowest state, as it was relaxed for the ranking in r²SCAN+rVV10 without a U and with spins started parallel, with no spin–orbit coupling, and a volume is the mean over its states by their shares at 300 K. The free energies are those of the polymorphs' ranking, which adds the learned potential's harmonic vibrations and the orderings' entropy to DFT's energies. A relaxation settles a volume only roughly, so a ΔV within a chosen 0.5%, here 0.064 Å³/atom, is taken to leave the crossing unresolved.

| polymorph | volume (Å³/atom) | ΔV (Å³/atom) | ΔF at 300 K (meV/atom) | static ΔE (meV/atom) | crossing at 300 K (GPa) | static crossing (GPa) |
| --- | --- | --- | --- | --- | --- | --- |
| F1 | 12.823 | 0.000 | 0.00 | 0.00 | — | — |
| S45 | 12.358 | -0.465 | +1.88 | -2.35 | 0.65 | already lower |
| S73 | 12.442 | -0.381 | +2.55 | -0.49 | 1.07 | already lower |
| S52 | 12.744 | -0.079 | +2.69 | +0.61 | 5.46 | 1.24 |
| F2 | 12.607 | -0.216 | +3.35 | +0.42 | 2.48 | 0.31 |
| F3 | 13.285 | +0.462 | +3.63 | +2.37 | none | none |
| S38 | 12.778 | -0.045 | +4.20 | +1.22 | unresolved | unresolved |
| S323 | 13.028 | +0.205 | +8.13 | +9.13 | none | none |
| S197 | 13.470 | +0.647 | +12.79 | +11.71 | none | none |
| S224 | 13.268 | +0.445 | +14.34 | +12.54 | none | none |
| S607 | 12.697 | -0.126 | +16.23 | +19.16 | above 6.1 | above 6.1 |
| S587 | 12.836 | +0.013 | +18.62 | +21.55 | unresolved | unresolved |
| S546 | 13.241 | +0.418 | +21.58 | +23.15 | none | none |
| S772 | 13.270 | +0.447 | +30.16 | +31.73 | none | none |

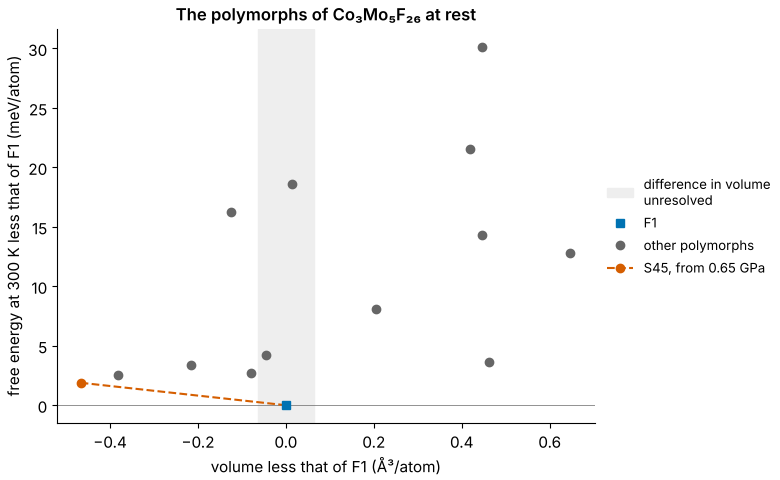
Each polymorph's free energy at 300 K against its static volume, both counted from those of F1. Pressure favours the points to the left. A dashed line leads to each polymorph that takes over, and its steepness is proportional to the pressure at which it does.

First order neglects that two polymorphs may compress differently, so it holds only at a pressure that is small beside the bulk modulus. That of F1, as Reuss's bound from its elastic tensor, is 30.7 GPa, and the order is followed to a fifth of it, 6.1 GPa. At 300 K, S45 takes over from F1 at 1.88/(0.465 × 6.2415) = 0.65 GPa. Moving their difference in volume by 0.064 either way makes that 0.57 to 0.75 GPa, and each meV per atom of error in their free energies moves it by 0.34 GPa.

### How far to trust it

The thermal terms are the learned potential's and harmonic, which is poor for a polymorph with soft modes, and nothing here measures their error. The volumes are static ones at rest, so thermal expansion is left out. Only polymorphs that were calculated in DFT are compared, so a denser one that is high at rest would be missed, and so would decomposition into other compounds. The first-order comparison has no U, whose effect on that order wasn't calculated.
